# Infrared spectrum and reflectivity: Na8Li7Ga7Cu8Br30, polymorph S4

The nominal charges in Na8Li7Ga7Cu8Br30 are Na +1, Li +1, Ga +1, Cu +1 and Br -1.

## The lines

A vibration absorbs infrared light if it moves charge. Its dipole p is the sum over the atoms of the Born charge times the mass-weighted eigenvector over the root of the mass. The modes are from r²SCAN+rVV10 and the Born charges from r²SCAN, both in our DFT code. A line's strength, averaged over directions, is 974.88 |p|² in km/mol of cells, with p in e/√amu. For the strongest, at 303 cm⁻¹ (A), that is 974.88 × 0.47572 = 463.8 km/mol, and the cell holds one formula unit.

| cm⁻¹ | µm | Symmetry | Strength (km/mol per formula unit) | Share of all (%) | Share along x, y, z (%) | Kinetic energy and motion |
| --- | --- | --- | --- | --- | --- | --- |
| 23.3 | 429.3 | A | 51.8 | 0.5 | 14 79 7 | Cu 48%, Br 34% |
| 27.5 | 363.3 | A | 24.2 | 0.2 | 13 16 71 | Br 39%, Ga 32%, Cu 26% |
| 29.5 | 339.1 | A | 13.5 | 0.1 | 68 2 30 | Cu 35%, Br 35%, Ga 28% |
| 30.7 | 325.7 | A | 6.07 | 0.1 | 63 9 27 | Br 45%, Cu 37% |
| 32.5 | 307.2 | A | 1.17 | 0.0 | 80 6 13 | Br 55%, Cu 26%, Ga 15% |
| 34.5 | 289.7 | A | 23.1 | 0.2 | 5 82 13 | Br 43%, Ga 30%, Cu 23% |
| 35.2 | 283.8 | A | 0.678 | 0.0 | 22 1 77 | Br 58%, Cu 24% |
| 37.3 | 268.4 | A | 3.43 | 0.0 | 83 0 17 | Br 64%, Cu 17% |
| 37.7 | 265.6 | A | 8.66 | 0.1 | 2 96 2 | Br 62%, Ga 18%, Cu 16% |
| 38.5 | 259.6 | A | 26.5 | 0.2 | 38 61 1 | Br 60%, Ga 22% |
| 39.9 | 250.7 | A | 26.1 | 0.2 | 75 4 21 | Br 57%, Ga 23% |
| 40.2 | 248.5 | A | 2.04 | 0.0 | 13 68 19 | Br 53%, Cu 24%, Ga 20% |
| 40.7 | 245.7 | A | 9.88 | 0.1 | 11 89 0 | Br 63%, Cu 22% |
| 41.3 | 242.1 | A | 4.74 | 0.0 | 31 4 65 | Br 48%, Cu 38% |
| 43.3 | 230.8 | A | 6.41 | 0.1 | 15 57 28 | Br 49%, Ga 29%, Cu 16% |
| 44.2 | 226.3 | A | 18.8 | 0.2 | 73 19 8 | Br 53%, Cu 30% |
| 44.8 | 223.2 | A | 14.1 | 0.1 | 84 15 1 | Br 52%, Ga 27% |
| 45.9 | 217.7 | A | 12.1 | 0.1 | 30 11 58 | Br 48%, Cu 27%, Ga 22% |
| 46.9 | 213.1 | A | 83.8 | 0.8 | 13 22 65 | Br 59%, Cu 19%, Ga 15% |
| 47.3 | 211.3 | A | 14.9 | 0.1 | 8 47 45 | Br 63%, Cu 20% |
| 48.4 | 206.6 | A | 17.1 | 0.2 | 1 85 15 | Br 63%, Cu 18% |
| 48.9 | 204.3 | A | 11.4 | 0.1 | 93 7 0 | Br 63% |
| 49.9 | 200.4 | A | 34.4 | 0.3 | 32 6 62 | Br 55%, Cu 20%, Ga 20% |
| 50.2 | 199.3 | A | 18.1 | 0.2 | 89 1 11 | Br 59%, Cu 21% |
| 51.3 | 194.8 | A | 6.85 | 0.1 | 7 17 76 | Br 57%, Cu 18%, Ga 17% |
| 52.7 | 189.7 | A | 8.27 | 0.1 | 44 38 18 | Br 55%, Cu 19%, Ga 19% |
| 53.6 | 186.5 | A | 20.9 | 0.2 | 9 1 90 | Br 55%, Cu 20%, Ga 17% |
| 54.0 | 185.2 | A | 9.49 | 0.1 | 93 3 4 | Br 53%, Ga 28% |
| 54.5 | 183.4 | A | 64.9 | 0.6 | 15 81 4 | Br 62%, Cu 19% |
| 55.0 | 181.8 | A | 3.41 | 0.0 | 9 4 88 | Br 63%, Cu 20% |
| 55.7 | 179.5 | A | 18.6 | 0.2 | 0 67 33 | Br 63%, Cu 20% |
| 56.3 | 177.5 | A | 44.2 | 0.4 | 6 88 6 | Br 52%, Cu 25%, Ga 16% |
| 56.6 | 176.6 | A | 32.7 | 0.3 | 31 15 54 | Br 64%, Cu 18% |
| 57.6 | 173.6 | A | 25.1 | 0.2 | 0 1 98 | Br 60%, Ga 21% |
| 57.9 | 172.8 | A | 8.65 | 0.1 | 35 0 65 | Br 61%, Ga 16% |
| 58.5 | 170.9 | A | 8.11 | 0.1 | 57 35 9 | Br 66% |
| 59.5 | 168.0 | A | 35.7 | 0.3 | 1 52 47 | Br 61%, Cu 19% |
| 60.3 | 165.8 | A | 16.4 | 0.2 | 0 0 100 | Br 66%, Cu 20% |
| 61.0 | 164.0 | A | 38.2 | 0.4 | 8 90 3 | Br 57%, Ga 20% |
| 62.8 | 159.1 | A | 18.6 | 0.2 | 13 44 44 | Br 63%, Ga 17% |
| 63.3 | 157.9 | A | 12.8 | 0.1 | 51 3 46 | Br 66% |
| 64.2 | 155.7 | A | 36.3 | 0.3 | 34 28 38 | Br 67%, Cu 15% |
| 65.2 | 153.3 | A | 12.4 | 0.1 | 21 76 3 | Br 77% |
| 66.0 | 151.6 | A | 33.0 | 0.3 | 23 48 29 | Br 74% |
| 66.3 | 150.9 | A | 27.2 | 0.3 | 1 38 60 | Br 63%, Cu 16% |
| 66.7 | 149.8 | A | 45.4 | 0.4 | 1 30 68 | Br 58%, Ga 23% |
| 67.0 | 149.3 | A | 28.6 | 0.3 | 11 83 6 | Br 68% |
| 68.6 | 145.8 | A | 15.2 | 0.1 | 53 3 44 | Br 60%, Ga 16%, Cu 16% |
| 69.2 | 144.6 | A | 24.3 | 0.2 | 21 26 53 | Br 65%, Ga 18% |
| 69.9 | 143.0 | A | 19.0 | 0.2 | 77 21 2 | Br 71% |
| 70.9 | 141.1 | A | 51.6 | 0.5 | 8 28 64 | Br 72% |
| 71.1 | 140.7 | A | 14.6 | 0.1 | 68 23 9 | Br 69% |
| 72.0 | 139.0 | A | 5.42 | 0.1 | 72 10 18 | Br 75% |
| 72.2 | 138.5 | A | 35.2 | 0.3 | 12 0 88 | Br 66% |
| 73.3 | 136.4 | A | 41.4 | 0.4 | 36 51 13 | Br 56%, Ga 22%, Cu 16% |
| 74.0 | 135.0 | A | 52.9 | 0.5 | 50 21 29 | Br 65%, Cu 19% |
| 74.6 | 134.0 | A | 12.3 | 0.1 | 74 25 1 | Br 72% |
| 75.4 | 132.6 | A | 18.9 | 0.2 | 2 16 83 | Br 67%, Ga 16% |
| 76.2 | 131.2 | A | 24.0 | 0.2 | 20 26 54 | Br 75% |
| 76.4 | 130.9 | A | 15.6 | 0.1 | 1 76 23 | Br 78% |
| 77.7 | 128.7 | A | 30.2 | 0.3 | 63 5 32 | Br 73% |
| 77.9 | 128.3 | A | 38.2 | 0.4 | 1 88 11 | Br 76% |
| 78.2 | 127.9 | A | 3.95 | 0.0 | 89 2 9 | Br 68% |
| 79.4 | 126.0 | A | 8.75 | 0.1 | 26 4 70 | Br 68%, Ga 16% |
| 80.5 | 124.2 | A | 55.5 | 0.5 | 56 23 21 | Br 74% |
| 81.1 | 123.2 | A | 12.6 | 0.1 | 82 10 8 | Br 69%, Ga 16% |
| 82.5 | 121.2 | A | 21.1 | 0.2 | 12 3 85 | Br 66%, Cu 22% |
| 82.6 | 121.1 | A | 16.7 | 0.2 | 54 46 0 | Br 72% |
| 83.0 | 120.4 | A | 26.2 | 0.2 | 19 25 56 | Br 72%, Ga 17% |
| 83.6 | 119.6 | A | 3.75 | 0.0 | 10 0 90 | Br 77% |
| 85.9 | 116.4 | A | 9.37 | 0.1 | 40 11 49 | Br 72% |
| 87.1 | 114.8 | A | 42.0 | 0.4 | 36 57 7 | Br 68% |
| 88.0 | 113.6 | A | 38.8 | 0.4 | 2 21 77 | Br 71% |
| 88.4 | 113.1 | A | 50.1 | 0.5 | 4 22 74 | Br 78% |
| 89.6 | 111.6 | A | 76.0 | 0.7 | 3 74 23 | Br 69% |
| 91.1 | 109.8 | A | 2.39 | 0.0 | 35 23 42 | Br 78% |
| 91.7 | 109.0 | A | 29.2 | 0.3 | 74 8 18 | Br 74% |
| 92.9 | 107.6 | A | 38.4 | 0.4 | 7 49 44 | Br 83% |
| 93.1 | 107.4 | A | 20.8 | 0.2 | 47 49 3 | Br 78% |
| 93.5 | 107.0 | A | 63.6 | 0.6 | 21 2 77 | Br 77% |
| 95.2 | 105.1 | A | 101 | 0.9 | 59 40 1 | Br 69% |
| 95.9 | 104.3 | A | 6.88 | 0.1 | 98 1 1 | Br 77% |
| 96.8 | 103.3 | A | 33.6 | 0.3 | 80 11 9 | Br 72% |
| 98.1 | 102.0 | A | 16.6 | 0.2 | 4 2 94 | Br 63%, Na 24% |
| 99.0 | 101.0 | A | 22.8 | 0.2 | 88 11 1 | Br 76% |
| 100.8 | 99.2 | A | 25.6 | 0.2 | 5 4 91 | Br 81% |
| 102.0 | 98.1 | A | 72.5 | 0.7 | 3 77 21 | Br 76% |
| 103.0 | 97.1 | A | 33.4 | 0.3 | 81 3 16 | Br 80% |
| 103.6 | 96.5 | A | 131 | 1.2 | 13 9 78 | Br 67% |
| 104.5 | 95.6 | A | 7.39 | 0.1 | 34 1 66 | Br 73% |
| 105.5 | 94.8 | A | 31.6 | 0.3 | 0 97 3 | Br 70%, Ga 17% |
| 107.2 | 93.3 | A | 32.3 | 0.3 | 5 94 1 | Br 76% |
| 108.4 | 92.3 | A | 179 | 1.7 | 7 78 15 | Br 73% |
| 108.6 | 92.1 | A | 26.8 | 0.3 | 65 1 34 | Br 68% |
| 110.3 | 90.7 | A | 67.4 | 0.6 | 13 3 84 | Br 66% |
| 112.4 | 89.0 | A | 61.7 | 0.6 | 9 1 90 | Br 71% |
| 113.9 | 87.8 | A | 72.6 | 0.7 | 23 45 32 | Br 56%, Na 29% |
| 114.6 | 87.3 | A | 131 | 1.2 | 9 71 20 | Br 55%, Na 24% |
| 116.3 | 86.0 | A | 141 | 1.3 | 46 42 13 | Br 64% |
| 117.1 | 85.4 | A | 103 | 1.0 | 87 0 13 | Br 53%, Na 30% |
| 117.8 | 84.9 | A | 72.5 | 0.7 | 41 58 1 | Br 64%, Na 15% |
| 118.8 | 84.2 | A | 37.2 | 0.3 | 1 92 7 | Br 57%, Cu 20% |
| 119.9 | 83.4 | A | 53.1 | 0.5 | 25 8 67 | Br 46%, Na 30% |
| 122.0 | 81.9 | A | 60.9 | 0.6 | 4 90 5 | Na 46%, Br 35% |
| 123.8 | 80.8 | A | 181 | 1.7 | 3 92 4 | Br 42%, Na 34% |
| 125.4 | 79.7 | A | 74.6 | 0.7 | 47 31 22 | Br 67%, Na 19% |
| 127.9 | 78.2 | A | 93.9 | 0.9 | 80 8 11 | Br 39%, Na 28%, Ga 16% |
| 129.3 | 77.3 | A | 17.5 | 0.2 | 95 3 2 | Br 58%, Cu 15% |
| 129.8 | 77.1 | A | 86.8 | 0.8 | 42 2 56 | Na 43%, Br 40% |
| 130.9 | 76.4 | A | 92.6 | 0.9 | 1 0 99 | Na 40%, Br 39% |
| 131.8 | 75.8 | A | 14.9 | 0.1 | 57 42 1 | Br 59%, Na 17% |
| 133.0 | 75.2 | A | 20.2 | 0.2 | 16 32 52 | Na 47%, Br 36% |
| 133.8 | 74.7 | A | 49.1 | 0.5 | 30 42 28 | Br 50%, Na 31% |
| 135.8 | 73.6 | A | 39.5 | 0.4 | 3 56 41 | Br 58%, Cu 16% |
| 136.7 | 73.2 | A | 57.0 | 0.5 | 56 17 27 | Br 41%, Na 40% |
| 137.3 | 72.8 | A | 47.4 | 0.4 | 95 0 5 | Br 43%, Na 35% |
| 139.6 | 71.6 | A | 180 | 1.7 | 78 6 15 | Na 44%, Br 41% |
| 140.2 | 71.3 | A | 88.9 | 0.8 | 65 2 33 | Na 51%, Br 30% |
| 141.4 | 70.7 | A | 4.23 | 0.0 | 29 11 60 | Br 48%, Na 24% |
| 143.1 | 69.9 | A | 94.4 | 0.9 | 11 1 88 | Br 42%, Li 25%, Na 15% |
| 145.0 | 68.9 | A | 74.5 | 0.7 | 32 67 2 | Br 37%, Na 34% |
| 146.1 | 68.5 | A | 90.6 | 0.8 | 67 26 7 | Na 52%, Br 30% |
| 146.6 | 68.2 | A | 54.2 | 0.5 | 68 26 6 | Br 59% |
| 149.5 | 66.9 | A | 72.1 | 0.7 | 27 21 52 | Br 44%, Na 28% |
| 150.1 | 66.6 | A | 41.9 | 0.4 | 1 54 46 | Br 40%, Na 31% |
| 150.8 | 66.3 | A | 159 | 1.5 | 3 62 34 | Br 40%, Na 32% |
| 152.7 | 65.5 | A | 60.2 | 0.6 | 50 49 1 | Br 43%, Ga 22%, Na 19% |
| 154.5 | 64.7 | A | 15.3 | 0.1 | 5 7 88 | Br 54%, Na 28% |
| 156.4 | 63.9 | A | 105 | 1.0 | 27 3 70 | Br 35%, Ga 28%, Na 16% |
| 158.5 | 63.1 | A | 198 | 1.9 | 75 0 25 | Br 44%, Na 20% |
| 160.2 | 62.4 | A | 17.4 | 0.2 | 35 23 41 | Br 36%, Li 24%, Na 20% |
| 161.4 | 62.0 | A | 86.8 | 0.8 | 10 69 20 | Br 35%, Na 19%, Ga 18% |
| 162.5 | 61.5 | A | 18.4 | 0.2 | 60 37 2 | Br 44%, Na 26% |
| 164.5 | 60.8 | A | 46.5 | 0.4 | 72 28 0 | Br 57%, Li 18% |
| 165.0 | 60.6 | A | 108 | 1.0 | 80 20 1 | Br 48%, Li 21%, Na 20% |
| 166.4 | 60.1 | A | 36.4 | 0.3 | 48 2 50 | Na 58%, Li 20%, Br 16% |
| 167.3 | 59.8 | A | 132 | 1.2 | 55 12 34 | Ga 27%, Br 26%, Cu 18% |
| 168.6 | 59.3 | A | 27.8 | 0.3 | 23 44 33 | Br 52%, Na 25%, Li 16% |
| 173.2 | 57.7 | A | 56.4 | 0.5 | 19 8 72 | Br 38%, Cu 36%; stretches Cu–Br |
| 176.5 | 56.7 | A | 19.7 | 0.2 | 2 92 6 | Ga 25%, Br 25%, Cu 22% |
| 177.9 | 56.2 | A | 378 | 3.5 | 6 94 0 | Na 33%, Br 25%, Li 17% |
| 179.6 | 55.7 | A | 157 | 1.5 | 41 57 1 | Na 35%, Li 25%, Br 18% |
| 182.0 | 54.9 | A | 69.6 | 0.7 | 30 11 58 | Na 30%, Br 27%, Li 24% |
| 183.6 | 54.5 | A | 116 | 1.1 | 26 21 53 | Na 39%, Br 27%, Cu 20% |
| 184.6 | 54.2 | A | 82.1 | 0.8 | 98 2 0 | Li 37%, Br 28%, Na 17% |
| 185.8 | 53.8 | A | 106 | 1.0 | 2 95 3 | Na 31%, Li 23%, Br 23% |
| 187.0 | 53.5 | A | 43.3 | 0.4 | 43 52 4 | Na 34%, Br 24%, Cu 21% |
| 189.0 | 52.9 | A | 64.9 | 0.6 | 0 89 11 | Br 42%, Cu 29%, Na 18%; stretches Cu–Br |
| 190.0 | 52.6 | A | 40.9 | 0.4 | 14 86 0 | Na 36%, Br 32%, Cu 21%; stretches Cu–Br |
| 190.4 | 52.5 | A | 64.9 | 0.6 | 74 0 26 | Br 27%, Cu 25%, Li 23%; stretches Cu–Br |
| 192.1 | 52.1 | A | 97.7 | 0.9 | 3 83 14 | Li 63%, Na 17% |
| 193.5 | 51.7 | A | 83.5 | 0.8 | 11 29 60 | Na 45%, Br 21% |
| 196.8 | 50.8 | A | 1.56 | 0.0 | 21 69 10 | Cu 41%, Br 37%, Na 17%; stretches Cu–Br |
| 197.5 | 50.6 | A | 144 | 1.4 | 15 72 13 | Na 31%, Cu 30%, Br 28%; stretches Cu–Br |
| 198.4 | 50.4 | A | 112 | 1.1 | 61 36 3 | Na 65%, Br 21% |
| 202.9 | 49.3 | A | 43.4 | 0.4 | 22 28 50 | Na 36%, Li 31%, Br 20% |
| 207.2 | 48.3 | A | 104 | 1.0 | 5 39 56 | Li 46%, Na 27%, Br 15% |
| 209.8 | 47.7 | A | 202 | 1.9 | 34 1 65 | Li 39%, Cu 30%, Br 19%; stretches Cu–Br |
| 212.3 | 47.1 | A | 72.0 | 0.7 | 0 15 85 | Li 35%, Cu 30% |
| 216.9 | 46.1 | A | 31.6 | 0.3 | 80 20 0 | Cu 33%, Li 22%, Br 22%; stretches Cu–Br |
| 218.1 | 45.8 | A | 135 | 1.3 | 67 15 18 | Cu 33%, Li 26%, Br 26%; stretches Cu–Br |
| 220.5 | 45.4 | A | 44.1 | 0.4 | 7 39 53 | Li 34%, Cu 26%, Ga 21% |
| 221.1 | 45.2 | A | 104 | 1.0 | 12 7 80 | Li 37%, Cu 21%, Br 15% |
| 227.7 | 43.9 | A | 78.3 | 0.7 | 47 27 25 | Li 68% |
| 232.1 | 43.1 | A | 105 | 1.0 | 43 20 37 | Li 51%, Ga 24% |
| 233.4 | 42.9 | A | 154 | 1.4 | 14 1 85 | Na 34%, Li 30%, Ga 17% |
| 236.5 | 42.3 | A | 184 | 1.7 | 84 9 8 | Li 55%, Na 23% |
| 239.0 | 41.8 | A | 53.5 | 0.5 | 7 2 90 | Ga 33%, Li 29%, Na 15% |
| 244.2 | 40.9 | A | 61.7 | 0.6 | 18 33 49 | Cu 44%, Ga 40% |
| 246.0 | 40.7 | A | 37.2 | 0.3 | 56 0 44 | Li 64%, Ga 17% |
| 250.9 | 39.9 | A | 154 | 1.4 | 51 1 48 | Li 86% |
| 262.7 | 38.1 | A | 218 | 2.0 | 15 47 38 | Li 88% |
| 278.7 | 35.9 | A | 202 | 1.9 | 3 4 93 | Li 94% |
| 282.1 | 35.4 | A | 246 | 2.3 | 3 3 94 | Li 92% |
| 289.0 | 34.6 | A | 174 | 1.6 | 31 27 42 | Li 93% |
| 303.0 | 33.0 | A | 464 | 4.3 | 0 1 99 | Li 94% |
| 346.9 | 28.8 | A | 242 | 2.3 | 20 74 7 | Li 96% |

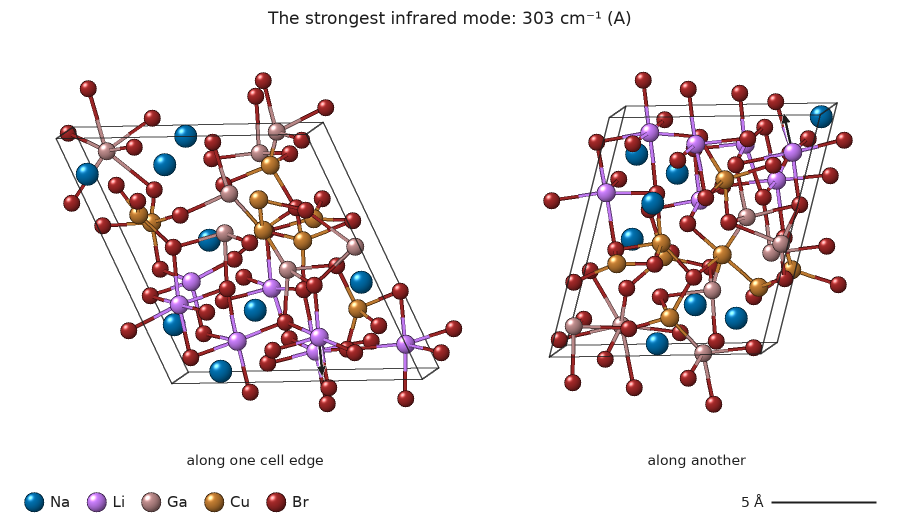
The strongest infrared mode of polymorph S4 of Na8Li7Ga7Cu8Br30, at 303 cm⁻¹ (A). Its kinetic energy and motion: Li 94%. The arrows give the atoms' displacements, much enlarged and seen along two edges of the cell. Those under 15% of the largest are left out.

## The spectrum

A line's oscillator tensor is S(αβ) = 4π(e²/4πε₀) p(α) p(β)/V, with e²/4πε₀ = 14.400 eV Å and V = 1455.03 Å³, times 521.47² to put it in cm⁻². With ε∞, from the permittivity's run, in the last row:

| cm⁻¹ | S xx | yy | zz | yz | xz | xy |
| --- | --- | --- | --- | --- | --- | --- |
| 23.3 | 249 | 1421 | 126 | 423 | -177 | -595 |
| 27.5 | 109 | 134 | 597 | 283 | -256 | -121 |
| 29.5 | 319 | 9 | 139 | -36 | -211 | 54 |
| 30.7 | 133 | 20 | 58 | 34 | -88 | -51 |
| 32.5 | 33 | 3 | 5 | 4 | -13 | -9 |
| 34.5 | 43 | 658 | 100 | 257 | 65 | 168 |
| 35.2 | 5 | 0 | 18 | -3 | -10 | 1 |
| 37.3 | 99 | 1 | 20 | -3 | 44 | -8 |
| 37.7 | 5 | 289 | 6 | -42 | 6 | -38 |
| 38.5 | 353 | 557 | 9 | -70 | -56 | 444 |
| 39.9 | 681 | 32 | 192 | -78 | -362 | 147 |
| 40.2 | 9 | 48 | 13 | -25 | 11 | -21 |
| 40.7 | 37 | 306 | 0 | 0 | 0 | 107 |
| 41.3 | 50 | 6 | 108 | -26 | 74 | -18 |
| 43.3 | 34 | 126 | 62 | 89 | -46 | -65 |
| 44.2 | 476 | 124 | 50 | 79 | 155 | 243 |
| 44.8 | 411 | 73 | 4 | 18 | 43 | 173 |
| 45.9 | 127 | 48 | 244 | 108 | -176 | -78 |
| 46.9 | 382 | 643 | 1883 | -1101 | -848 | 496 |
| 47.3 | 44 | 241 | 232 | 237 | 101 | 103 |
| 48.4 | 3 | 501 | 87 | 209 | -17 | -40 |
| 48.9 | 370 | 26 | 0 | 2 | -7 | -99 |
| 49.9 | 381 | 69 | 745 | 227 | -533 | -162 |
| 50.2 | 557 | 3 | 69 | -15 | 196 | -42 |
| 51.3 | 17 | 41 | 179 | -86 | -55 | 26 |
| 52.7 | 126 | 109 | 52 | -75 | 81 | -117 |
| 53.6 | 66 | 5 | 654 | 55 | -208 | -18 |
| 54.0 | 305 | 11 | 13 | -12 | -63 | 58 |
| 54.5 | 347 | 1814 | 91 | -407 | -178 | 794 |
| 55.0 | 10 | 4 | 104 | -21 | -33 | 7 |
| 55.7 | 2 | 432 | 211 | 302 | -21 | -30 |
| 56.3 | 93 | 1354 | 88 | 345 | 90 | 355 |
| 56.6 | 347 | 170 | 618 | 324 | 463 | 243 |
| 57.6 | 3 | 11 | 857 | 96 | 49 | 5 |
| 57.9 | 105 | 0 | 195 | -9 | -143 | 7 |
| 58.5 | 160 | 97 | 24 | 48 | -62 | -125 |
| 59.5 | 8 | 648 | 583 | -615 | -68 | 72 |
| 60.3 | 0 | 1 | 567 | -21 | 6 | 0 |
| 61.0 | 102 | 1186 | 37 | -209 | -61 | 347 |
| 62.8 | 83 | 282 | 281 | -281 | 153 | -153 |
| 63.3 | 227 | 14 | 202 | -54 | 214 | -57 |
| 64.2 | 428 | 355 | 478 | -412 | 452 | -390 |
| 65.2 | 91 | 325 | 14 | -67 | -35 | 172 |
| 66.0 | 258 | 552 | 335 | 430 | -294 | -377 |
| 66.3 | 11 | 363 | 569 | -454 | -80 | 64 |
| 66.7 | 19 | 477 | 1080 | -718 | -144 | 96 |
| 67.0 | 111 | 826 | 56 | -215 | 79 | -302 |
| 68.6 | 279 | 15 | 235 | -60 | 256 | -65 |
| 69.2 | 175 | 220 | 446 | -314 | 279 | -196 |
| 69.9 | 509 | 138 | 11 | -40 | -76 | 265 |
| 70.9 | 145 | 493 | 1152 | 753 | -409 | -267 |
| 71.1 | 347 | 116 | 45 | -72 | -125 | 200 |
| 72.0 | 135 | 19 | 34 | 25 | 68 | 50 |
| 72.2 | 142 | 1 | 1078 | 35 | 391 | 13 |
| 73.3 | 516 | 735 | 185 | 369 | -309 | -616 |
| 74.0 | 925 | 387 | 524 | -451 | -696 | 599 |
| 74.6 | 317 | 106 | 6 | -24 | 42 | -183 |
| 75.4 | 10 | 103 | 544 | -237 | 74 | -32 |
| 76.2 | 164 | 215 | 453 | -312 | -273 | 188 |
| 76.4 | 6 | 409 | 127 | -227 | -27 | 49 |
| 77.7 | 659 | 55 | 332 | -135 | -468 | 191 |
| 77.9 | 17 | 1161 | 146 | 412 | 50 | 140 |
| 78.2 | 122 | 2 | 13 | -5 | 39 | -17 |
| 79.4 | 78 | 11 | 214 | -49 | -129 | 30 |
| 80.5 | 1080 | 450 | 395 | 422 | 653 | 697 |
| 81.1 | 360 | 43 | 35 | 39 | -113 | -125 |
| 82.5 | 89 | 20 | 625 | -111 | 236 | -42 |
| 82.6 | 311 | 268 | 1 | -12 | 13 | -288 |
| 83.0 | 170 | 229 | 511 | 342 | -295 | -197 |
| 83.6 | 13 | 0 | 117 | 2 | 39 | 1 |
| 85.9 | 131 | 35 | 159 | -75 | 144 | -68 |
| 87.1 | 522 | 830 | 105 | 295 | 234 | 658 |
| 88.0 | 25 | 283 | 1038 | -542 | 162 | -85 |
| 88.4 | 76 | 382 | 1280 | 700 | -312 | -171 |
| 89.6 | 69 | 1959 | 607 | 1090 | 205 | 369 |
| 91.1 | 29 | 19 | 35 | 26 | -32 | -24 |
| 91.7 | 752 | 79 | 182 | -120 | -370 | 243 |
| 92.9 | 99 | 654 | 581 | 616 | -239 | -254 |
| 93.1 | 342 | 355 | 24 | -92 | 90 | -348 |
| 93.5 | 467 | 47 | 1694 | 282 | -890 | -148 |
| 95.2 | 2042 | 1402 | 44 | 250 | 301 | 1692 |
| 95.9 | 233 | 2 | 3 | -3 | 28 | -23 |
| 96.8 | 935 | 130 | 100 | -114 | -306 | 349 |
| 98.1 | 21 | 14 | 541 | -86 | 107 | -17 |
| 99.0 | 696 | 87 | 7 | -25 | 72 | -246 |
| 100.8 | 43 | 35 | 810 | -167 | 187 | -39 |
| 102.0 | 74 | 1923 | 517 | 997 | 195 | 376 |
| 103.0 | 940 | 30 | 188 | 75 | 420 | 168 |
| 103.6 | 580 | 414 | 3549 | 1212 | 1435 | 490 |
| 104.5 | 86 | 2 | 169 | -16 | -121 | 11 |
| 105.5 | 1 | 1065 | 29 | -176 | -5 | 27 |
| 107.2 | 53 | 1052 | 15 | -125 | -28 | 236 |
| 108.4 | 413 | 4857 | 947 | 2145 | 625 | 1417 |
| 108.6 | 606 | 11 | 311 | 60 | 435 | 83 |
| 110.3 | 305 | 69 | 1965 | 368 | -774 | -145 |
| 112.4 | 196 | 26 | 1919 | -225 | -613 | 72 |
| 113.9 | 570 | 1145 | 803 | 959 | -677 | -808 |
| 114.6 | 415 | 3241 | 905 | -1713 | 613 | -1159 |
| 116.3 | 2231 | 2033 | 624 | -1127 | -1180 | 2130 |
| 117.1 | 3109 | 4 | 445 | 45 | -1176 | -118 |
| 117.8 | 1030 | 1456 | 29 | 207 | -174 | -1225 |
| 118.8 | 17 | 1185 | 88 | 322 | -38 | -141 |
| 119.9 | 464 | 139 | 1239 | 416 | 758 | 254 |
| 122.0 | 87 | 1910 | 116 | 471 | 100 | 407 |
| 123.8 | 198 | 5790 | 274 | -1259 | 233 | -1071 |
| 125.4 | 1208 | 805 | 574 | -680 | -832 | 986 |
| 127.9 | 2617 | 276 | 364 | -317 | -975 | 850 |
| 129.3 | 577 | 16 | 13 | -15 | -88 | 95 |
| 129.8 | 1269 | 49 | 1693 | 287 | 1465 | 248 |
| 130.9 | 33 | 0 | 3177 | -13 | -326 | 1 |
| 131.8 | 295 | 219 | 3 | 28 | 32 | 254 |
| 133.0 | 112 | 226 | 363 | -286 | -201 | 159 |
| 133.8 | 509 | 711 | 483 | -586 | -495 | 601 |
| 135.8 | 38 | 771 | 560 | 657 | -146 | -172 |
| 136.7 | 1098 | 338 | 542 | -428 | 771 | -609 |
| 137.3 | 1566 | 3 | 77 | -15 | 347 | -66 |
| 139.6 | 4891 | 383 | 960 | -607 | 2167 | -1369 |
| 140.2 | 2004 | 65 | 1015 | 257 | 1426 | 361 |
| 141.4 | 43 | 17 | 88 | 38 | -61 | -27 |
| 143.1 | 374 | 30 | 2871 | 295 | -1036 | -106 |
| 145.0 | 814 | 1723 | 45 | -280 | -192 | 1185 |
| 146.1 | 2121 | 803 | 220 | 420 | 683 | 1305 |
| 146.6 | 1274 | 487 | 119 | 241 | -390 | -788 |
| 149.5 | 674 | 532 | 1296 | -830 | 935 | -599 |
| 150.1 | 9 | 782 | 663 | 720 | 78 | 85 |
| 150.8 | 188 | 3443 | 1889 | 2550 | -596 | -805 |
| 152.7 | 1046 | 1028 | 14 | -121 | -122 | 1037 |
| 154.5 | 28 | 36 | 467 | 130 | -114 | -32 |
| 156.4 | 991 | 117 | 2532 | 544 | -1584 | -340 |
| 158.5 | 5141 | 8 | 1734 | 119 | -2986 | -204 |
| 160.2 | 214 | 142 | 249 | -188 | 231 | -174 |
| 161.4 | 316 | 2080 | 615 | 1131 | 440 | 810 |
| 162.5 | 386 | 237 | 16 | -61 | -78 | 302 |
| 164.5 | 1163 | 452 | 0 | -1 | -2 | 725 |
| 165.0 | 2973 | 740 | 26 | 138 | 277 | 1484 |
| 166.4 | 606 | 22 | 635 | -118 | -620 | 116 |
| 167.3 | 2497 | 531 | 1544 | 905 | -1963 | -1152 |
| 168.6 | 222 | 427 | 315 | -366 | 265 | -308 |
| 173.2 | 379 | 165 | 1415 | -483 | 732 | -250 |
| 176.5 | 16 | 627 | 41 | -159 | -25 | 100 |
| 177.9 | 770 | 12341 | 1 | -121 | 30 | -3082 |
| 179.6 | 2256 | 3120 | 79 | -497 | 423 | -2653 |
| 182.0 | 731 | 273 | 1411 | -620 | 1016 | -446 |
| 183.6 | 1049 | 847 | 2128 | -1342 | -1495 | 943 |
| 184.6 | 2785 | 61 | 2 | -11 | 74 | -411 |
| 185.8 | 78 | 3479 | 104 | -601 | 90 | -522 |
| 187.0 | 649 | 786 | 67 | 230 | 209 | 714 |
| 189.0 | 5 | 1997 | 247 | -703 | -35 | 99 |
| 190.0 | 202 | 1217 | 1 | -36 | -15 | 496 |
| 190.4 | 1660 | 7 | 585 | 62 | -986 | -105 |
| 192.1 | 109 | 2797 | 482 | 1161 | 230 | 553 |
| 193.5 | 310 | 844 | 1742 | 1213 | 735 | 512 |
| 196.8 | 11 | 37 | 5 | -14 | -8 | 21 |
| 197.5 | 743 | 3612 | 648 | -1530 | -694 | 1638 |
| 198.4 | 2355 | 1398 | 132 | -429 | -557 | 1815 |
| 202.9 | 337 | 415 | 753 | 559 | 504 | 374 |
| 207.2 | 194 | 1405 | 2020 | -1685 | -626 | 522 |
| 209.8 | 2384 | 49 | 4584 | 475 | 3306 | 343 |
| 212.3 | 10 | 364 | 2123 | -879 | 144 | -60 |
| 216.9 | 880 | 218 | 0 | 3 | -7 | -438 |
| 218.1 | 3153 | 690 | 848 | -765 | 1636 | -1475 |
| 220.5 | 112 | 602 | 814 | -700 | -302 | 260 |
| 221.1 | 448 | 268 | 2901 | 882 | -1140 | -347 |
| 227.7 | 1288 | 744 | 684 | -714 | -939 | 979 |
| 232.1 | 1550 | 742 | 1346 | -999 | 1444 | -1072 |
| 233.4 | 730 | 60 | 4562 | -522 | 1824 | -209 |
| 236.5 | 5348 | 551 | 487 | -518 | 1613 | -1716 |
| 239.0 | 137 | 40 | 1679 | 260 | -480 | -74 |
| 244.2 | 382 | 704 | 1054 | -862 | -635 | 519 |
| 246.0 | 725 | 0 | 565 | 2 | -640 | -2 |
| 250.9 | 2712 | 67 | 2576 | 414 | 2643 | 425 |
| 262.7 | 1116 | 3571 | 2889 | 3212 | -1796 | -1996 |
| 278.7 | 182 | 308 | 6506 | 1417 | -1089 | -237 |
| 282.1 | 256 | 253 | 8033 | -1425 | -1435 | 255 |
| 289.0 | 1878 | 1602 | 2543 | 2018 | 2185 | 1735 |
| 303.0 | 25 | 111 | 15952 | -1329 | 634 | -53 |
| 346.9 | 1660 | 6184 | 553 | 1849 | -958 | -3204 |
| ε∞ | 4.367 | 4.391 | 4.305 | -0.006 | 0.032 | -0.015 |

Each line is a damped oscillator, which adds S/(ω₀² − ω² − iγω) to ε∞. A harmonic calculation gives no γ, so for drawing and tabulating the curves it is set to 3 cm⁻¹ plus 2% of ω₀, which is a setting and not a result. The peaks' heights rest on that, and their areas don't. With the complex index N = √ε, the reflectivity at normal incidence is |(N − 1)/(N + 1)|² and the absorption coefficient is 4πω Im N, with ω in cm⁻¹. Where a line is strong enough for its longitudinal frequency to lie well above it compared with the damping, the real part of the permittivity along its polarisation is negative over much of the range between the two, so light of that polarisation is strongly reflected there (a reststrahlen band), with a peak reflectivity that depends on the assumed damping. The permittivity has off-diagonal entries, which mix the polarisations, so these curves from its diagonal are approximate.

| cm⁻¹ | ε xx (real, imaginary) | ε yy (real, imaginary) | ε zz (real, imaginary) | Reflectivity along x, y, z (%) | Mean absorption (cm⁻¹) |
| --- | --- | --- | --- | --- | --- |
| 4 | 13.87, 0.06 | 17.87, 0.12 | 15.20, 0.06 | 33.2 38.1 35.0 | 0.488 |
| 8 | 14.04, 0.12 | 18.28, 0.27 | 15.39, 0.13 | 33.5 38.6 35.3 | 2.16 |
| 12 | 14.38, 0.22 | 19.10, 0.53 | 15.75, 0.23 | 34.0 39.4 35.7 | 5.94 |
| 16 | 14.99, 0.41 | 20.76, 1.18 | 16.37, 0.41 | 34.8 41.0 36.4 | 15.6 |
| 20 | 16.21, 1.11 | 24.68, 4.33 | 17.54, 0.95 | 36.3 44.6 37.8 | 57.4 |
| 24 | 14.94, 3.53 | 11.81, 15.55 | 18.10, 3.06 | 35.5 44.3 38.8 | 279 |
| 28 | 15.98, 4.18 | 13.10, 4.37 | 15.12, 7.26 | 37.0 33.8 38.0 | 237 |
| 32 | 13.63, 3.38 | 17.61, 3.94 | 14.36, 2.67 | 33.8 38.6 34.4 | 170 |
| 36 | 16.75, 3.81 | 16.45, 7.18 | 16.42, 2.40 | 37.6 39.1 36.8 | 245 |
| 40 | 14.11, 8.61 | 13.91, 7.67 | 18.68, 4.04 | 38.3 37.2 39.6 | 429 |
| 44 | 14.16, 8.64 | 16.30, 6.29 | 21.94, 6.85 | 38.3 38.4 43.3 | 477 |
| 48 | 11.69, 8.58 | 14.77, 9.63 | 13.61, 14.07 | 36.3 39.7 43.3 | 826 |
| 52 | 8.90, 6.91 | 18.37, 8.54 | 13.23, 9.21 | 31.8 41.5 38.2 | 710 |
| 56 | 8.57, 6.10 | 11.61, 16.87 | 13.93, 11.77 | 30.2 45.7 41.2 | 1070 |
| 60 | 9.70, 3.93 | 9.68, 12.09 | 9.70, 10.89 | 28.7 39.8 38.2 | 976 |
| 64 | 11.32, 5.61 | 9.83, 10.53 | 11.75, 10.12 | 32.7 37.8 38.2 | 990 |
| 68 | 11.85, 6.23 | 5.76, 10.21 | 8.79, 11.48 | 33.9 36.5 38.8 | 1221 |
| 72 | 10.57, 8.37 | 7.70, 8.08 | 6.83, 11.99 | 35.2 32.9 39.5 | 1324 |
| 76 | 7.98, 7.37 | 7.63, 8.27 | 5.38, 8.96 | 31.8 33.2 34.1 | 1317 |
| 80 | 7.97, 7.59 | 6.71, 6.49 | 6.85, 6.81 | 32.2 29.2 29.9 | 1194 |
| 84 | 6.91, 4.94 | 9.09, 5.33 | 7.56, 6.80 | 26.2 29.6 30.4 | 1014 |
| 88 | 9.08, 4.67 | 10.47, 9.06 | 8.53, 9.85 | 28.7 36.1 36.2 | 1309 |
| 92 | 10.89, 7.19 | 7.82, 8.02 | 6.76, 8.56 | 34.0 32.8 33.4 | 1457 |
| 96 | 6.80, 9.43 | 7.33, 6.93 | 5.96, 6.26 | 35.1 30.5 28.2 | 1563 |
| 100 | 6.19, 5.75 | 11.06, 6.51 | 9.11, 7.53 | 27.2 33.4 32.9 | 1327 |
| 104 | 6.84, 5.58 | 11.39, 9.55 | 5.46, 11.23 | 27.4 37.3 38.5 | 1825 |
| 108 | 8.72, 5.12 | 8.66, 14.78 | 6.09, 8.76 | 28.8 43.3 33.7 | 1993 |
| 112 | 10.53, 6.01 | 7.61, 10.85 | 3.77, 10.20 | 32.2 37.6 37.4 | 2091 |
| 116 | 9.45, 12.01 | 4.44, 14.49 | 1.73, 7.51 | 39.7 44.1 33.4 | 2793 |
| 120 | 3.70, 7.57 | 2.91, 11.79 | 2.68, 5.57 | 31.4 41.1 26.1 | 2518 |
| 124 | 7.24, 6.25 | -1.27, 14.14 | 4.73, 4.57 | 29.1 49.9 22.9 | 2503 |
| 128 | 6.71, 9.01 | -2.71, 6.12 | 6.65, 6.60 | 34.3 46.3 29.4 | 2595 |
| 132 | 5.73, 6.93 | 0.82, 4.37 | 2.75, 8.23 | 29.6 25.3 33.9 | 2402 |
| 136 | 8.28, 8.98 | 1.77, 4.33 | 3.20, 5.82 | 34.7 22.5 26.5 | 2234 |
| 140 | 3.26, 12.66 | 3.38, 3.54 | 3.89, 6.50 | 42.2 18.3 28.3 | 2605 |
| 144 | 2.09, 8.41 | 5.37, 5.13 | 2.31, 6.32 | 35.1 25.0 29.0 | 2602 |
| 148 | 1.00, 7.00 | 4.54, 6.58 | 3.62, 5.55 | 33.5 28.5 25.5 | 2655 |
| 152 | 2.93, 5.51 | 1.44, 7.08 | 2.20, 5.96 | 25.7 32.8 28.0 | 2819 |
| 156 | 4.70, 7.07 | 2.22, 3.74 | 2.36, 6.20 | 29.8 19.2 28.6 | 2528 |
| 160 | 1.75, 8.13 | 4.36, 4.24 | 0.71, 4.79 | 35.0 21.6 27.3 | 2799 |
| 164 | 1.91, 8.15 | 4.09, 4.53 | 1.85, 3.36 | 34.8 22.3 17.8 | 2610 |
| 168 | -1.38, 6.63 | 5.05, 4.06 | 1.81, 3.67 | 40.6 21.8 19.4 | 2768 |
| 172 | 0.10, 3.52 | 7.76, 4.87 | 2.32, 2.86 | 25.4 27.2 15.0 | 2140 |
| 176 | 2.27, 3.54 | 9.33, 11.38 | 2.78, 2.25 | 18.3 38.8 12.4 | 2402 |
| 180 | 2.37, 5.18 | -0.35, 12.62 | 4.08, 2.81 | 25.0 46.7 16.7 | 3392 |
| 184 | 1.16, 5.76 | -0.10, 8.49 | 3.01, 3.72 | 29.4 39.7 18.9 | 3506 |
| 188 | 0.26, 4.23 | -0.80, 8.20 | 3.29, 2.68 | 27.2 41.1 14.9 | 3328 |
| 192 | 0.46, 3.38 | -1.87, 7.22 | 3.63, 3.14 | 22.7 43.3 17.1 | 3330 |
| 196 | 1.35, 3.18 | -1.95, 6.02 | 3.35, 2.67 | 17.9 42.5 15.0 | 3074 |
| 200 | 0.63, 2.98 | -3.26, 4.39 | 4.17, 2.34 | 19.8 51.0 15.5 | 3136 |
| 204 | 1.44, 2.05 | -2.06, 2.64 | 5.20, 3.12 | 11.1 46.1 19.6 | 2592 |
| 208 | 2.31, 2.52 | -1.42, 2.22 | 4.92, 5.21 | 13.3 39.9 24.8 | 2812 |
| 212 | 2.01, 2.59 | -0.70, 1.57 | 2.31, 5.07 | 13.6 31.2 24.7 | 2818 |
| 216 | 2.55, 3.14 | 0.04, 1.50 | 2.58, 3.38 | 16.3 17.4 17.4 | 2381 |
| 220 | 1.28, 3.06 | 0.15, 1.59 | 2.85, 3.88 | 17.5 16.3 19.5 | 2627 |
| 224 | 1.83, 2.09 | 0.42, 1.17 | 2.32, 2.94 | 10.9 10.4 15.3 | 2041 |
| 228 | 2.52, 2.48 | 0.78, 1.20 | 3.40, 2.83 | 13.2 7.2 15.7 | 1909 |
| 232 | 2.65, 3.32 | 0.91, 1.16 | 3.39, 4.28 | 17.1 6.3 21.1 | 2374 |
| 236 | 1.38, 4.22 | 1.02, 0.98 | 1.70, 3.69 | 22.9 4.5 19.7 | 2735 |
| 240 | 0.14, 2.61 | 1.26, 0.75 | 1.73, 2.71 | 21.2 2.8 14.5 | 2308 |
| 244 | 0.86, 1.86 | 1.49, 0.77 | 2.22, 2.27 | 11.7 3.1 11.9 | 1808 |
| 248 | 1.16, 1.89 | 1.67, 0.57 | 2.53, 2.16 | 10.6 2.7 11.7 | 1638 |
| 252 | 0.66, 1.85 | 2.04, 0.51 | 2.32, 2.12 | 12.8 3.8 11.2 | 1716 |
| 256 | 0.83, 1.01 | 2.47, 0.67 | 2.80, 1.47 | 5.5 5.7 9.3 | 1207 |
| 260 | 1.31, 0.85 | 2.70, 1.33 | 3.54, 1.74 | 3.3 8.5 12.2 | 1308 |
| 264 | 1.31, 0.81 | 1.67, 1.67 | 3.25, 2.03 | 3.1 8.4 12.4 | 1622 |
| 268 | 1.52, 0.48 | 1.52, 0.79 | 3.76, 1.53 | 1.9 3.3 12.3 | 1000 |
| 272 | 1.84, 0.35 | 1.89, 0.47 | 4.83, 1.89 | 2.7 3.1 16.0 | 821 |
| 276 | 2.13, 0.36 | 2.21, 0.43 | 5.66, 3.58 | 3.8 4.2 21.5 | 1144 |
| 280 | 2.32, 0.46 | 2.37, 0.50 | 3.89, 5.78 | 4.7 5.0 26.2 | 1820 |
| 284 | 2.45, 0.58 | 2.49, 0.56 | 1.30, 4.75 | 5.5 5.6 25.3 | 2029 |
| 288 | 2.36, 0.87 | 2.45, 0.79 | 1.40, 3.20 | 5.9 6.0 17.9 | 1870 |
| 292 | 2.00, 0.62 | 2.17, 0.56 | 1.90, 2.41 | 3.9 4.4 12.7 | 1431 |
| 296 | 2.14, 0.31 | 2.32, 0.30 | 3.07, 2.53 | 3.7 4.5 14.0 | 1089 |
| 300 | 2.32, 0.20 | 2.50, 0.21 | 3.60, 4.54 | 4.4 5.2 22.1 | 1481 |
| 304 | 2.46, 0.15 | 2.63, 0.18 | 0.09, 5.90 | 5.0 5.7 33.2 | 2302 |
| 308 | 2.58, 0.11 | 2.74, 0.14 | -1.31, 2.89 | 5.4 6.1 36.8 | 2035 |
| 312 | 2.69, 0.10 | 2.87, 0.12 | -0.53, 1.39 | 5.9 6.6 28.6 | 1400 |
| 316 | 2.78, 0.09 | 2.98, 0.12 | 0.18, 0.80 | 6.3 7.1 12.6 | 830 |
| 320 | 2.87, 0.08 | 3.10, 0.12 | 0.70, 0.53 | 6.6 7.6 2.8 | 481 |
| 324 | 2.95, 0.08 | 3.22, 0.14 | 1.08, 0.39 | 7.0 8.1 0.9 | 331 |
| 328 | 3.03, 0.08 | 3.35, 0.17 | 1.38, 0.30 | 7.3 8.6 1.0 | 270 |
| 332 | 3.12, 0.10 | 3.50, 0.23 | 1.63, 0.25 | 7.7 9.3 1.7 | 256 |
| 336 | 3.21, 0.13 | 3.69, 0.35 | 1.83, 0.22 | 8.0 10.1 2.4 | 291 |
| 340 | 3.30, 0.21 | 3.91, 0.65 | 2.01, 0.21 | 8.5 11.2 3.1 | 422 |
| 344 | 3.33, 0.40 | 3.88, 1.38 | 2.15, 0.26 | 8.7 12.3 3.7 | 779 |
| 348 | 3.06, 0.49 | 2.76, 1.74 | 2.16, 0.27 | 7.7 10.2 3.8 | 1070 |
| 352 | 2.96, 0.27 | 2.29, 0.90 | 2.23, 0.18 | 7.1 5.8 4.0 | 635 |
| 356 | 3.03, 0.14 | 2.47, 0.44 | 2.34, 0.13 | 7.4 5.3 4.4 | 331 |
| 360 | 3.11, 0.09 | 2.67, 0.25 | 2.44, 0.10 | 7.7 5.9 4.8 | 205 |
| 364 | 3.18, 0.06 | 2.81, 0.17 | 2.53, 0.09 | 7.9 6.4 5.2 | 145 |
| 368 | 3.23, 0.05 | 2.92, 0.12 | 2.61, 0.08 | 8.1 6.9 5.5 | 112 |
| 372 | 3.28, 0.04 | 3.01, 0.09 | 2.68, 0.07 | 8.3 7.2 5.8 | 91.7 |
| 376 | 3.32, 0.04 | 3.09, 0.07 | 2.74, 0.06 | 8.5 7.5 6.1 | 78.0 |
| 380 | 3.35, 0.03 | 3.15, 0.06 | 2.80, 0.06 | 8.6 7.8 6.4 | 68.2 |
| 384 | 3.39, 0.03 | 3.20, 0.05 | 2.86, 0.05 | 8.7 8.0 6.6 | 60.8 |
| 388 | 3.42, 0.03 | 3.25, 0.05 | 2.91, 0.05 | 8.9 8.2 6.8 | 54.9 |
| 392 | 3.44, 0.02 | 3.29, 0.04 | 2.96, 0.04 | 9.0 8.4 7.0 | 50.2 |
| 396 | 3.47, 0.02 | 3.33, 0.04 | 3.00, 0.04 | 9.1 8.5 7.2 | 46.3 |
| 400 | 3.50, 0.02 | 3.36, 0.03 | 3.04, 0.04 | 9.2 8.7 7.4 | 43.0 |
| 404 | 3.52, 0.02 | 3.40, 0.03 | 3.08, 0.04 | 9.3 8.8 7.5 | 40.1 |

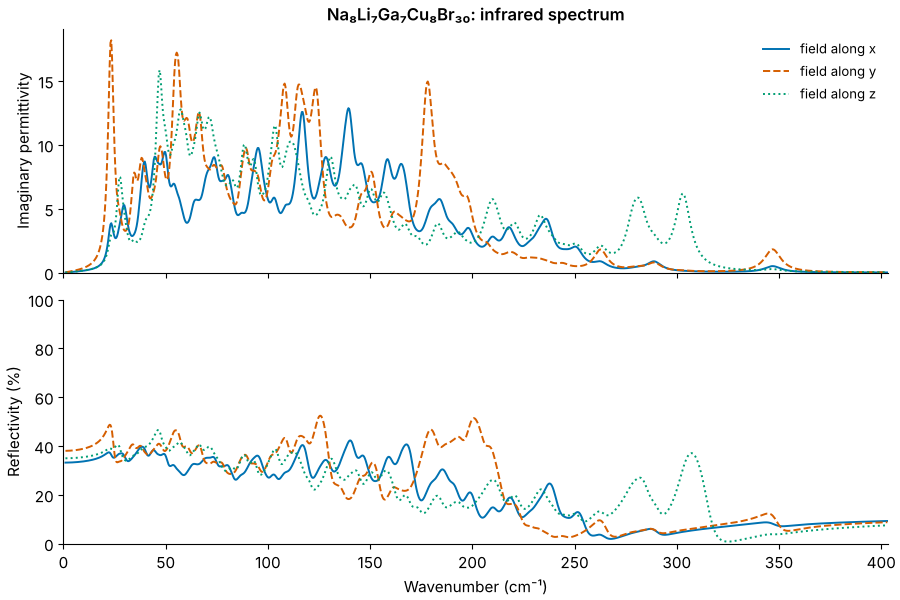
The imaginary permittivity (top) and the reflectivity at normal incidence (bottom) of polymorph S4 of Na8Li7Ga7Cu8Br30, for light polarised along each Cartesian axis. Each line has an assumed width of 3 cm⁻¹ plus 2% of its frequency.

Without damping, the widest bands of negative permittivity are 237–242 cm⁻¹ along x; 207–211 cm⁻¹ along y; 303–316 cm⁻¹ along z. A band ends here at any break, even a weak mode's, so with narrow breaks passed over it can be much wider.

## Error bars

The whole strength is 10662 ± 141 km/mol per formula unit. Worked out again, it changes by 140.3 with the Born charges raised by the program's estimate of their error.

The error bars are numerical, and rounded up. They leave out the functional's own error, which is usually the larger, and all effects of temperature.

## Limits

Widths are assumed. Overtones, combinations, free carriers and the shifts that a powder's grains cause are left out.
